# The defects' optical transitions: Sr3Sn2Mo7O28, polymorph F1

The nominal charges in Sr3Sn2Mo7O28 are Sr +2, Sn +4, Mo +6 and O -2.

Light moves an electron faster than the atoms can follow. So a defect absorbs at its level's distance from a band plus the energy by which its new charge then relaxes, and emits at that distance less the relaxation of its old one. Each of those relaxation energies needs one charge calculated with the atoms where the other charge had left them.

The supercell of 80 atoms, the settings of VASP's r²SCAN+rVV10, the formation energy and the crystal's chemical potentials are those of the native point defects. There the perfect cell's energy was −1058.4011 eV, and HSE06's band edges gave E_v = 1.949 eV and a gap of 3.85 eV.

In such a cell the atoms screen the old charge q′, and only the electrons screen the new one, q. A unit charge's images cost 0.4578 eV with the electronic permittivity (as DFT gave it for the dielectric response, with principal values of 4.21, 4.50 and 4.54) and 0.1382 eV with the static one, so the relaxed atoms hold a charge p = −q′(1 − 0.1382/0.4578). After Gake, Kumagai, Freysoldt and Oba, the correction is then the old charge's own, less 0.4578(q′ + p)², plus 0.4578(q + p)², less (q + p)C + (q − q′)C′. C is the constant by which the sudden change of potential at the far atoms differs from a point charge's, and C′ is the old charge's such constant, from its table. That point charge is put on the atom with the largest share of the orbital, if that is over a quarter, and otherwise on the defect. A transition's error bar has those two constants' scatter and the two states' change with k. Levels in the gap were taken with common defects first. The list needn't be complete, and some of its defects may be rare.

## The Mo-on-Sn antisite (+2/+1)

Among the native defects, the two relaxed states gave these values.

| State | E_defect − E_perfect (eV) | Far atoms' constant (V) | E_corr (eV) | E_f against the pure elements, at E_F = 0 (eV) |
|---|---|---|---|---|
| Mo-on-Sn antisite at +2 | −11.375 | 0.172 | 0.209 | −5.72 |
| Mo-on-Sn antisite at +1 | −6.670 | 0.123 | 0.015 | −3.16 |

At charge +2, with the atoms of charge +1, VASP ended with these iterations and levels, in eV.

```
       N       E                     dE             d eps       ncg     rms          rms(c)
...
DAV:   4    -0.106926600605E+04   -0.32890E-01   -0.55649E-01   928   0.161E+00    0.224E+00
DAV:   5    -0.106923356172E+04    0.32444E-01   -0.14378E-01   848   0.916E-01    0.633E-01
DAV:   6    -0.106923129493E+04    0.22668E-02   -0.58817E-02   848   0.524E-01    0.241E-01
DAV:   7    -0.106923106669E+04    0.22824E-03   -0.76607E-03   792   0.208E-01    0.160E-01
DAV:   8    -0.106923109757E+04   -0.30876E-04   -0.25733E-03   728   0.115E-01    0.104E-01
DAV:   9    -0.106923111492E+04   -0.17358E-04   -0.29507E-04   376   0.466E-02
   1 F= -.10692311E+04 E0= -.10692311E+04  d E =-.142003E-39

  free  energy   TOTEN  =     -1069.23111492 eV
  energy  without entropy=    -1069.23111492  energy(sigma->0) =    -1069.23111492

 k-point     1 :       0.2300   -0.2300    0.2920
  band No.  band energies     occupation
    303       2.2323      2.00000
    304       2.2895      2.00000
    305       2.3143      2.00000
    306       2.4579      2.00000
    307       2.4825      2.00000
    308       2.5586      2.00000
    309       4.0502      0.00000
    310       4.3943      0.00000
    311       4.6701      0.00000
    312       5.4363      0.00000
    313       5.5107      0.00000
    314       5.5821      0.00000
```

This single point took 2 min of wall time on 16 CPU cores. Its potentials at the atoms were these, and are compared with those of the old charge's relaxed cell. Its atoms are O 1 to 56, Sr 57 to 62, Mo 63 to 77 and Sn 78 to 80.

```
       1 -74.3123       2 -74.8887       3 -74.8205       4 -75.3617       5 -74.5197
       6 -74.6974       7 -74.9091       8 -75.1748       9 -74.6611      10 -76.0781
      11 -74.9260      12 -74.7570      13 -75.9931      14 -75.1599      15 -74.6661
      16 -74.4640      17 -75.2614      18 -74.8932      19 -75.3469      20 -74.7637
      21 -74.8793      22 -74.3805      23 -75.1049      24 -74.0977      25 -74.9981
      26 -75.1739      27 -74.6099      28 -75.9822      29 -74.5245      30 -74.8796
      31 -74.8914      32 -74.8740      33 -74.3355      34 -74.5993      35 -75.4389
      36 -75.0182      37 -74.8351      38 -75.0777      39 -75.6743      40 -75.0690
      41 -74.5771      42 -75.2019      43 -74.4578      44 -74.3017      45 -75.5415
      46 -75.3970      47 -75.2770      48 -75.1804      49 -74.9700      50 -74.3019
      51 -74.5981      52 -74.3156      53 -75.0358      54 -74.7676      55 -74.9198
      56 -74.7582      57 -39.4256      58 -39.2723      59 -39.6276      60 -39.4177
      61 -39.2859      62 -39.5102      63 -75.8362      64 -75.9442      65 -75.8180
      66 -75.9986      67 -75.4311      68 -75.8972      69 -76.0747      70 -77.3531
      71 -76.1314      72 -75.8304      73 -75.8781      74 -75.4900      75 -75.2423
      76 -75.9143      77 -75.5833      78-108.3569      79-108.2038      80-108.0608
```

Here p = −0.698, and C = 0.075 V with a scatter of 0.052 V, so the correction is 0.015 − 0.4578 × (0.302)² + 0.4578 × (1.302)² − (1.302)(0.075) − (+1)(0.123) = +0.528 eV. Charge +2 then relaxes by (−1069.2311 + (0.528)) − (−1069.7765 + (0.209)) = 0.86 eV.

At charge +1, with the atoms of charge +2, VASP ended with these iterations and levels, in eV.

```
       N       E                     dE             d eps       ncg     rms          rms(c)
...
DAV:  11    -0.106482230243E+04    0.68146E-01   -0.12594E+00  1672   0.270E+00    0.304E+00
DAV:  12    -0.106481354390E+04    0.87585E-02   -0.31082E-01  1768   0.134E+00    0.156E+00
DAV:  13    -0.106482453282E+04   -0.10989E-01   -0.75628E-02  1736   0.657E-01    0.659E-01
DAV:  14    -0.106482485964E+04   -0.32682E-03   -0.19932E-02  1712   0.385E-01    0.258E-01
DAV:  15    -0.106482554443E+04   -0.68479E-03   -0.65098E-03  1816   0.192E-01    0.143E-01
DAV:  16    -0.106482557368E+04   -0.29252E-04   -0.88351E-04  1184   0.856E-02
   1 F= -.10648256E+04 E0= -.10648256E+04  d E =-.465006E-24  mag=     1.0000

  free  energy   TOTEN  =     -1064.82557368 eV
  energy  without entropy=    -1064.82557368  energy(sigma->0) =    -1064.82557368

 spin component 1
 k-point     1 :       0.2300   -0.2300    0.2920
  band No.  band energies     occupation
    304       2.2792      1.00000
    305       2.3651      1.00000
    306       2.4154      1.00000
    307       2.4715      1.00000
    308       2.6482      1.00000
    309       5.0474      1.00000
    310       5.3519      0.00000
    311       5.4008      0.00000
    312       5.4947      0.00000
    313       5.5853      0.00000
    314       5.6276      0.00000
    315       5.6982      0.00000
 spin component 2
 k-point     1 :       0.2300   -0.2300    0.2920
  band No.  band energies     occupation
    303       2.2200      1.00000
    304       2.2812      1.00000
    305       2.3707      1.00000
    306       2.4174      1.00000
    307       2.4783      1.00000
    308       2.6529      1.00000
    309       5.3782      0.00000
    310       5.4787      0.00000
    311       5.5393      0.00000
    312       5.5634      0.00000
    313       5.6537      0.00000
    314       5.7168      0.00000
```

This single point took 3 min of wall time on 16 CPU cores. Its potentials at the atoms were these, and are compared with those of the old charge's relaxed cell. Its atoms are O 1 to 56, Sr 57 to 62, Mo 63 to 77 and Sn 78 to 80.

```
       1 -74.6147       2 -75.2358       3 -74.6467       4 -75.1910       5 -74.4662
       6 -74.7486       7 -74.9260       8 -75.0856       9 -74.7484      10 -75.2228
      11 -75.1246      12 -75.0124      13 -74.6641      14 -75.2019      15 -74.6470
      16 -74.5350      17 -75.5054      18 -75.1750      19 -75.2506      20 -75.2405
      21 -74.8912      22 -74.4602      23 -74.8484      24 -74.4188      25 -74.9842
      26 -74.9852      27 -74.7588      28 -75.1784      29 -74.5645      30 -74.7409
      31 -74.9704      32 -75.1373      33 -74.5449      34 -74.6351      35 -75.2789
      36 -75.1224      37 -74.5833      38 -75.2970      39 -74.7515      40 -74.7443
      41 -74.5903      42 -74.6438      43 -74.7788      44 -74.4396      45 -75.2397
      46 -75.2081      47 -75.2480      48 -74.4030      49 -74.7886      50 -74.2445
      51 -74.6098      52 -74.3185      53 -75.1415      54 -75.0044      55 -74.6055
      56 -74.8717      57 -39.6005      58 -39.5112      59 -39.9035      60 -39.4099
      61 -39.3972      62 -39.7074      63 -76.0611      64 -75.9767      65 -75.8367
      66 -75.6928      67 -75.4493      68 -75.9689      69 -75.7802      70 -75.4257
      71 -75.6522      72 -75.8732      73 -75.5711      74 -75.7626      75 -75.5567
      76 -75.7749      77 -75.6086      78-108.1979      79-108.4122      80-108.2022
```

Here p = −1.396, and C = −0.101 V with a scatter of 0.073 V, so the correction is 0.209 − 0.4578 × (0.604)² + 0.4578 × (−0.396)² − (−0.396)(−0.101) − (−1)(0.172) = +0.246 eV. Charge +1 then relaxes by (−1064.8256 + (0.246)) − (−1065.0715 + (0.015)) = 0.48 eV.

The level is the difference of the two formation energies, −3.16 − (−5.72) = 2.56 eV above the valence band. Between the two relaxed structures the atoms move by ΔQ = √(Σ m Δr²) = 3.27 amu^½ Å, and the furthest by 0.19 Å. ΔQ counts only the supercell's atoms, so the frequency takes the relaxation energies E′ before any correction, 0.545 eV at charge +2 and 0.246 eV at +1. Taking that one coordinate as harmonic, ħω = ħ√(2E′)/ΔQ is then 20.7 and 13.9 meV. The Huang–Rhys factors, the corrected energies over those, are 41.8 and 34.4. An emission band's width is √(8 ln 2) S_g ħω_g √(coth(ħω_e/2kT)/S_e), where g is the state that it ends in and e the one that it starts from.

| The carrier comes from or goes to the | Zero-phonon line (eV) | Absorption (eV) | Emission (eV) | Width at 300 K (eV) |
|---|---|---|---|---|
| conduction band | 3.85 − 2.56 = 1.29 | 1.29 + 0.86 = 2.15 ± 0.12 | 1.29 − 0.48 = 0.81 ± 0.18 | 0.28 |
| valence band | 2.56 | 2.56 + 0.48 = 3.04 ± 0.18 | 2.56 − 0.86 = 1.70 ± 0.12 | 0.68 |

## The Mo-on-Sn antisite (+1/0)

Among the native defects, the two relaxed states gave these values.

| State | E_defect − E_perfect (eV) | Far atoms' constant (V) | E_corr (eV) | E_f against the pure elements, at E_F = 0 (eV) |
|---|---|---|---|---|
| Mo-on-Sn antisite at +1 | −6.670 | 0.123 | 0.015 | −3.16 |
| Mo-on-Sn antisite at 0 | −1.949 | 0.000 | 0.000 | −0.40 |

At charge +1, with the atoms of charge 0, VASP ended with these iterations and levels, in eV.

```
       N       E                     dE             d eps       ncg     rms          rms(c)
...
DAV:  11    -0.106470417061E+04    0.10031E+00   -0.19471E+00  1696   0.356E+00    0.266E+00
DAV:  12    -0.106470493817E+04   -0.76756E-03   -0.34340E-01  1776   0.143E+00    0.136E+00
DAV:  13    -0.106471255858E+04   -0.76204E-02   -0.53956E-02  1632   0.596E-01    0.543E-01
DAV:  14    -0.106471307349E+04   -0.51491E-03   -0.24526E-02  1872   0.383E-01    0.254E-01
DAV:  15    -0.106471350909E+04   -0.43560E-03   -0.47496E-03  1640   0.164E-01    0.163E-01
DAV:  16    -0.106471362196E+04   -0.11287E-03   -0.10475E-03  1208   0.776E-02
   1 F= -.10647136E+04 E0= -.10647136E+04  d E =-.344083E-21  mag=     1.0000

  free  energy   TOTEN  =     -1064.71362196 eV
  energy  without entropy=    -1064.71362196  energy(sigma->0) =    -1064.71362196

 spin component 1
 k-point     1 :       0.2300   -0.2300    0.2920
  band No.  band energies     occupation
    304       2.2659      1.00000
    305       2.2948      1.00000
    306       2.4256      1.00000
    307       2.4671      1.00000
    308       2.5684      1.00000
    309       3.8234      1.00000
    310       4.2524      0.00000
    311       4.6051      0.00000
    312       5.4693      0.00000
    313       5.5390      0.00000
    314       5.5928      0.00000
    315       5.6768      0.00000
 spin component 2
 k-point     1 :       0.2300   -0.2300    0.2920
  band No.  band energies     occupation
    303       2.2203      1.00000
    304       2.2684      1.00000
    305       2.2957      1.00000
    306       2.4263      1.00000
    307       2.4678      1.00000
    308       2.5692      1.00000
    309       4.6171      0.00000
    310       4.9454      0.00000
    311       5.0728      0.00000
    312       5.4933      0.00000
    313       5.5665      0.00000
    314       5.6293      0.00000
```

This single point took 2 min of wall time on 16 CPU cores. Its potentials at the atoms were these, and are compared with those of the old charge's relaxed cell. Its atoms are O 1 to 56, Sr 57 to 62, Mo 63 to 77 and Sn 78 to 80.

```
       1 -74.3799       2 -74.8516       3 -74.8373       4 -75.0829       5 -74.5250
       6 -74.6755       7 -74.9302       8 -75.1797       9 -74.7688      10 -75.6368
      11 -74.9424      12 -74.7552      13 -75.1496      14 -74.8957      15 -74.6710
      16 -74.4339      17 -75.2592      18 -74.9716      19 -75.2811      20 -74.7013
      21 -74.9742      22 -74.3024      23 -74.9810      24 -74.1718      25 -75.0447
      26 -74.9316      27 -74.6187      28 -75.7251      29 -74.5392      30 -74.8896
      31 -74.6958      32 -74.9282      33 -74.3767      34 -74.6636      35 -75.3122
      36 -75.0328      37 -74.8749      38 -75.1390      39 -75.5729      40 -74.9412
      41 -74.5713      42 -75.3719      43 -74.5343      44 -74.3569      45 -75.4103
      46 -75.1555      47 -75.2794      48 -75.0743      49 -75.0347      50 -74.3294
      51 -74.6342      52 -74.3268      53 -75.0334      54 -74.8304      55 -74.8394
      56 -74.7707      57 -39.4832      58 -39.3125      59 -39.6419      60 -39.5024
      61 -39.3220      62 -39.6150      63 -75.8480      64 -75.9358      65 -75.8755
      66 -75.7523      67 -75.4591      68 -75.8534      69 -75.9633      70 -76.3045
      71 -76.0422      72 -75.8839      73 -75.9580      74 -75.5621      75 -75.3218
      76 -75.9210      77 -75.6245      78-108.2558      79-108.2176      80-108.1011
```

Here p = 0.000, and C = 0.079 V with a scatter of 0.051 V, so the correction is 0.000 − 0.4578 × (0.000)² + 0.4578 × (1.000)² − (1.000)(0.079) − (+1)(0.000) = +0.379 eV. Charge +1 then relaxes by (−1064.7136 + (0.379)) − (−1065.0715 + (0.015)) = 0.72 eV.

At charge 0, with the atoms of charge +1, VASP ended with these iterations and levels, in eV.

```
       N       E                     dE             d eps       ncg     rms          rms(c)
...
DAV:  11    -0.106002123974E+04    0.99671E-01   -0.13884E+00  1680   0.283E+00    0.286E+00
DAV:  12    -0.106001835551E+04    0.28842E-02   -0.34941E-01  1744   0.133E+00    0.150E+00
DAV:  13    -0.106002618566E+04   -0.78301E-02   -0.65274E-02  1816   0.620E-01    0.543E-01
DAV:  14    -0.106002678264E+04   -0.59698E-03   -0.24453E-02  1736   0.382E-01    0.294E-01
DAV:  15    -0.106002713026E+04   -0.34762E-03   -0.53432E-03  1696   0.183E-01    0.141E-01
DAV:  16    -0.106002717849E+04   -0.48228E-04   -0.15865E-03  1376   0.102E-01
   1 F= -.10600272E+04 E0= -.10600272E+04  d E =-.436751E-11  mag=     2.0000

  free  energy   TOTEN  =     -1060.02717849 eV
  energy  without entropy=    -1060.02717849  energy(sigma->0) =    -1060.02717849

 spin component 1
 k-point     1 :       0.2300   -0.2300    0.2920
  band No.  band energies     occupation
    305       2.3618      1.00000
    306       2.4316      1.00000
    307       2.4797      1.00000
    308       2.6318      1.00000
    309       4.8065      1.00000
    310       5.1343      1.00000
    311       5.4437      0.00000
    312       5.5107      0.00000
    313       5.5715      0.00000
    314       5.6365      0.00000
    315       5.7792      0.00000
    316       5.8114      0.00000
 spin component 2
 k-point     1 :       0.2300   -0.2300    0.2920
  band No.  band energies     occupation
    303       2.2662      1.00000
    304       2.3147      1.00000
    305       2.3629      1.00000
    306       2.4388      1.00000
    307       2.4868      1.00000
    308       2.6382      1.00000
    309       5.4629      0.00000
    310       5.5440      0.00000
    311       5.5868      0.00000
    312       5.7042      0.00000
    313       5.7288      0.00000
    314       5.7931      0.00000
```

This single point took 2 min of wall time on 16 CPU cores. Its potentials at the atoms were these, and are compared with those of the old charge's relaxed cell. Its atoms are O 1 to 56, Sr 57 to 62, Mo 63 to 77 and Sn 78 to 80.

```
       1 -74.6750       2 -74.9804       3 -74.6919       4 -75.0319       5 -74.4851
       6 -74.7509       7 -74.9292       8 -75.1267       9 -74.6428      10 -75.0915
      11 -75.1110      12 -75.0198      13 -74.7701      14 -75.1781      15 -74.6824
      16 -74.5580      17 -75.4980      18 -75.2256      19 -75.3354      20 -74.7094
      21 -74.8734      22 -74.3596      23 -74.5673      24 -74.4662      25 -75.0401
      26 -74.9252      27 -74.7756      28 -74.7733      29 -74.5787      30 -74.7748
      31 -75.0274      32 -75.1901      33 -74.5822      34 -74.6784      35 -74.8275
      36 -75.1477      37 -74.5802      38 -75.3634      39 -74.7802      40 -74.6764
      41 -74.6224      42 -74.6404      43 -74.8267      44 -74.5052      45 -75.2013
      46 -74.9695      47 -75.2736      48 -74.4031      49 -74.8076      50 -74.2656
      51 -74.6076      52 -74.3557      53 -75.1330      54 -75.1059      55 -74.4632
      56 -74.8543      57 -39.6370      58 -39.5645      59 -39.8657      60 -39.4680
      61 -39.4347      62 -39.7718      63 -76.0667      64 -75.9744      65 -75.7786
      66 -75.4903      67 -75.4747      68 -75.9455      69 -75.3502      70 -74.6002
      71 -75.6547      72 -75.9097      73 -75.5360      74 -75.8166      75 -75.6055
      76 -75.7879      77 -75.5993      78-108.1986      79-108.3666      80-108.2806
```

Here p = −0.698, and C = −0.101 V with a scatter of 0.053 V, so the correction is 0.015 − 0.4578 × (0.302)² + 0.4578 × (−0.698)² − (−0.698)(−0.101) − (−1)(0.123) = +0.249 eV. Charge 0 then relaxes by (−1060.0272 + (0.249)) − (−1060.3506 + (0.000)) = 0.57 eV.

The level is the difference of the two formation energies, −0.40 − (−3.16) = 2.76 eV above the valence band. Between the two relaxed structures the atoms move by ΔQ = √(Σ m Δr²) = 2.16 amu^½ Å, and the furthest by 0.14 Å. ΔQ counts only the supercell's atoms, so the frequency takes the relaxation energies E′ before any correction, 0.358 eV at charge +1 and 0.323 eV at 0. Taking that one coordinate as harmonic, ħω = ħ√(2E′)/ΔQ is then 25.3 and 24.1 meV. The Huang–Rhys factors, the corrected energies over those, are 28.5 and 23.8. An emission band's width is √(8 ln 2) S_g ħω_g √(coth(ħω_e/2kT)/S_e), where g is the state that it ends in and e the one that it starts from.

| The carrier comes from or goes to the | Zero-phonon line (eV) | Absorption (eV) | Emission (eV) | Width at 300 K (eV) |
|---|---|---|---|---|
| conduction band | 3.85 − 2.76 = 1.09 | 1.09 + 0.72 = 1.81 ± 0.06 | 1.09 − 0.57 = 0.52 ± 0.10 | 0.37 |
| valence band | 2.76 | 2.76 + 0.57 = 3.33 ± 0.10 | 2.76 − 0.72 = 2.04 ± 0.06 | 0.53 |

## The Sn-on-Sr antisite (+2/+1)

Among the native defects, the two relaxed states gave these values.

| State | E_defect − E_perfect (eV) | Far atoms' constant (V) | E_corr (eV) | E_f against the pure elements, at E_F = 0 (eV) |
|---|---|---|---|---|
| Sn-on-Sr antisite at +2 | −13.009 | 0.040 | 0.474 | 0.87 |
| Sn-on-Sr antisite at +1 | −8.252 | −0.035 | 0.173 | 3.37 |

At charge +2, with the atoms of charge +1, VASP ended with these iterations and levels, in eV.

```
       N       E                     dE             d eps       ncg     rms          rms(c)
...
DAV:   3    -0.107060259040E+04    0.38393E-01   -0.88480E-01   832   0.224E+00    0.346E+00
DAV:   4    -0.107061076631E+04   -0.81759E-02   -0.16411E-01   888   0.109E+00    0.155E+00
DAV:   5    -0.107060932892E+04    0.14374E-02   -0.54568E-02   864   0.596E-01    0.382E-01
DAV:   6    -0.107060787434E+04    0.14546E-02   -0.16677E-02   928   0.337E-01    0.138E-01
DAV:   7    -0.107060806388E+04   -0.18954E-03   -0.41284E-03   776   0.141E-01    0.110E-01
DAV:   8    -0.107060802828E+04    0.35600E-04   -0.43148E-04   392   0.663E-02
   1 F= -.10706080E+04 E0= -.10706080E+04  d E =-.144534E-52

  free  energy   TOTEN  =     -1070.60802828 eV
  energy  without entropy=    -1070.60802828  energy(sigma->0) =    -1070.60802828

 k-point     1 :       0.2300   -0.2300    0.2920
  band No.  band energies     occupation
    306       2.3997      2.00000
    307       2.4516      2.00000
    308       2.4907      2.00000
    309       2.5151      2.00000
    310       2.6407      2.00000
    311       2.7552      2.00000
    312       3.8340      0.00000
    313       5.5021      0.00000
    314       5.6103      0.00000
    315       5.6481      0.00000
    316       5.7465      0.00000
    317       5.8030      0.00000
```

This single point took 2 min of wall time on 16 CPU cores. Its potentials at the atoms were these, and are compared with those of the old charge's relaxed cell. Its atoms are O 1 to 56, Sr 57 to 61, Mo 62 to 75 and Sn 76 to 80.

```
       1 -74.5546       2 -74.5992       3 -74.5927       4 -74.6783       5 -74.3904
       6 -74.9662       7 -74.7759       8 -75.1840       9 -74.5884      10 -74.8746
      11 -74.9580      12 -75.0306      13 -74.3104      14 -74.6896      15 -74.4435
      16 -74.5794      17 -75.4345      18 -74.8504      19 -75.0243      20 -74.3451
      21 -74.6396      22 -74.1011      23 -75.2439      24 -74.9675      25 -74.8765
      26 -74.5958      27 -75.2169      28 -74.9044      29 -74.3047      30 -74.5742
      31 -74.5204      32 -74.7696      33 -74.3505      34 -74.6928      35 -75.1057
      36 -75.0834      37 -74.7403      38 -74.9955      39 -74.7727      40 -74.6854
      41 -74.3892      42 -74.8700      43 -74.9174      44 -74.3351      45 -75.1553
      46 -74.7000      47 -75.0900      48 -74.3239      49 -75.3756      50 -74.2366
      51 -74.4735      52 -74.0642      53 -75.1573      54 -74.7428      55 -74.5953
      56 -74.5837      57 -39.0582      58 -39.4282      59 -39.3523      60 -39.1940
      61 -39.4930      62 -76.0858      63 -76.1315      64 -75.5501      65 -75.3059
      66 -75.2314      67 -75.6152      68 -75.9423      69 -75.7458      70 -75.9193
      71 -75.9401      72 -75.4171      73 -75.6295      74 -75.6172      75 -75.4545
      76-109.8230      77-108.0083      78-107.8866      79-107.9618      80-107.9366
```

Here p = −0.698, and C = 0.107 V with a scatter of 0.063 V, so the correction is 0.173 − 0.4578 × (0.302)² + 0.4578 × (1.302)² − (1.302)(0.107) − (+1)(−0.035) = +0.803 eV. Charge +2 then relaxes by (−1070.6080 + (0.803)) − (−1071.4102 + (0.474)) = 1.13 eV.

At charge +1, with the atoms of charge +2, VASP ended with these iterations and levels, in eV.

```
       N       E                     dE             d eps       ncg     rms          rms(c)
...
DAV:  11    -0.106618019103E+04    0.42031E-01   -0.10223E+00  1656   0.247E+00    0.277E+00
DAV:  12    -0.106617881761E+04    0.13734E-02   -0.32047E-01  1752   0.132E+00    0.153E+00
DAV:  13    -0.106618570095E+04   -0.68833E-02   -0.73834E-02  1720   0.635E-01    0.546E-01
DAV:  14    -0.106618627475E+04   -0.57380E-03   -0.20250E-02  1768   0.352E-01    0.257E-01
DAV:  15    -0.106618675986E+04   -0.48511E-03   -0.48112E-03  1712   0.170E-01    0.118E-01
DAV:  16    -0.106618691726E+04   -0.15740E-03   -0.85410E-04  1208   0.715E-02
   1 F= -.10661869E+04 E0= -.10661869E+04  d E =-.107197E-12  mag=     1.0000

  free  energy   TOTEN  =     -1066.18691726 eV
  energy  without entropy=    -1066.18691726  energy(sigma->0) =    -1066.18691726

 spin component 1
 k-point     1 :       0.2300   -0.2300    0.2920
  band No.  band energies     occupation
    307       2.4799      1.00000
    308       2.5105      1.00000
    309       2.5904      1.00000
    310       2.6639      1.00000
    311       2.8494      1.00000
    312       5.3008      1.00000
    313       5.5858      0.00000
    314       5.6109      0.00000
    315       5.6852      0.00000
    316       5.7350      0.00000
    317       5.8573      0.00000
    318       5.8948      0.00000
 spin component 2
 k-point     1 :       0.2300   -0.2300    0.2920
  band No.  band energies     occupation
    306       2.4546      1.00000
    307       2.4821      1.00000
    308       2.5197      1.00000
    309       2.5972      1.00000
    310       2.6671      1.00000
    311       2.8475      1.00000
    312       5.5920      0.00000
    313       5.6379      0.00000
    314       5.6581      0.00000
    315       5.7189      0.00000
    316       5.8255      0.00000
    317       5.8932      0.00000
```

This single point took 3 min of wall time on 16 CPU cores. Its potentials at the atoms were these, and are compared with those of the old charge's relaxed cell. Its atoms are O 1 to 56, Sr 57 to 61, Mo 62 to 75 and Sn 76 to 80.

```
       1 -74.3683       2 -74.7279       3 -74.7931       4 -74.9582       5 -74.2298
       6 -73.9516       7 -74.7667       8 -74.7889       9 -74.4089      10 -75.1388
      11 -74.8337      12 -74.9317      13 -74.3800      14 -74.5140      15 -74.5743
      16 -74.2505      17 -75.2261      18 -74.9594      19 -75.1609      20 -74.3246
      21 -74.6293      22 -74.1964      23 -74.5992      24 -74.4897      25 -74.9895
      26 -74.8684      27 -74.1696      28 -74.7545      29 -74.4870      30 -74.7201
      31 -74.6071      32 -74.9193      33 -74.4549      34 -74.9392      35 -75.0023
      36 -75.1207      37 -74.6698      38 -75.1006      39 -74.9045      40 -74.8198
      41 -74.4076      42 -74.8418      43 -74.9389      44 -74.2224      45 -75.3115
      46 -74.9839      47 -75.1270      48 -74.4428      49 -75.0013      50 -74.2683
      51 -74.4554      52 -74.2158      53 -74.6577      54 -74.8422      55 -74.5919
      56 -74.5416      57 -39.0949      58 -39.5428      59 -39.6185      60 -39.5076
      61 -39.6881      62 -75.8504      63 -75.2028      64 -75.4460      65 -75.5825
      66 -75.3235      67 -75.7246      68 -75.7261      69 -75.8768      70 -76.0190
      71 -75.8085      72 -75.5292      73 -75.4035      74 -75.7354      75 -75.4227
      76-107.9722      77-108.1603      78-108.0458      79-107.9981      80-107.9482
```

Here p = −1.396, and C = −0.145 V with a scatter of 0.119 V, so the correction is 0.474 − 0.4578 × (0.604)² + 0.4578 × (−0.396)² − (−0.396)(−0.145) − (−1)(0.040) = +0.361 eV. Charge +1 then relaxes by (−1066.1869 + (0.361)) − (−1066.6532 + (0.173)) = 0.65 eV.

The level is the difference of the two formation energies, 3.37 − (0.87) = 2.51 eV above the valence band. Between the two relaxed structures the atoms move by ΔQ = √(Σ m Δr²) = 3.40 amu^½ Å, and the furthest by 0.35 Å. Charge +1 is never the lowest, so it is metastable. ΔQ counts only the supercell's atoms, so the frequency takes the relaxation energies E′ before any correction, 0.802 eV at charge +2 and 0.466 eV at +1. Taking that one coordinate as harmonic, ħω = ħ√(2E′)/ΔQ is then 24.1 and 18.4 meV. The Huang–Rhys factors, the corrected energies over those, are 47.0 and 35.6. An emission band's width is √(8 ln 2) S_g ħω_g √(coth(ħω_e/2kT)/S_e), where g is the state that it ends in and e the one that it starts from.

| The carrier comes from or goes to the | Zero-phonon line (eV) | Absorption (eV) | Emission (eV) | Width at 300 K (eV) |
|---|---|---|---|---|
| conduction band | 3.85 − 2.51 = 1.34 | 1.34 + 1.13 = 2.47 ± 0.12 | 1.34 − 0.65 = 0.69 ± 0.15 | 0.34 |
| valence band | 2.51 | 2.51 + 0.65 = 3.16 ± 0.15 | 2.51 − 1.13 = 1.38 ± 0.12 | 0.76 |

## The Sn-on-Sr antisite (+1/0)

Among the native defects, the two relaxed states gave these values.

| State | E_defect − E_perfect (eV) | Far atoms' constant (V) | E_corr (eV) | E_f against the pure elements, at E_F = 0 (eV) |
|---|---|---|---|---|
| Sn-on-Sr antisite at +1 | −8.252 | −0.035 | 0.173 | 3.37 |
| Sn-on-Sr antisite at 0 | −4.199 | 0.000 | 0.000 | 5.31 |

At charge +1, with the atoms of charge 0, VASP ended with these iterations and levels, in eV.

```
       N       E                     dE             d eps       ncg     rms          rms(c)
...
DAV:  11    -0.106603024605E+04    0.33671E-01   -0.86641E-01  1616   0.234E+00    0.249E+00
DAV:  12    -0.106603696717E+04   -0.67211E-02   -0.28741E-01  1792   0.122E+00    0.107E+00
DAV:  13    -0.106603917426E+04   -0.22071E-02   -0.42734E-02  1720   0.534E-01    0.398E-01
DAV:  14    -0.106604084952E+04   -0.16753E-02   -0.16488E-02  1784   0.286E-01    0.195E-01
DAV:  15    -0.106604095624E+04   -0.10672E-03   -0.23006E-03  1504   0.121E-01    0.919E-02
DAV:  16    -0.106604107228E+04   -0.11604E-03   -0.64617E-04   976   0.636E-02
   1 F= -.10660411E+04 E0= -.10660411E+04  d E =-.105529E-12  mag=     1.0000

  free  energy   TOTEN  =     -1066.04107228 eV
  energy  without entropy=    -1066.04107228  energy(sigma->0) =    -1066.04107228

 spin component 1
 k-point     1 :       0.2300   -0.2300    0.2920
  band No.  band energies     occupation
    307       2.4462      1.00000
    308       2.4913      1.00000
    309       2.5346      1.00000
    310       2.6387      1.00000
    311       2.7665      1.00000
    312       2.8786      1.00000
    313       5.6294      0.00000
    314       5.7083      0.00000
    315       5.7475      0.00000
    316       5.8595      0.00000
    317       5.9009      0.00000
    318       5.9374      0.00000
 spin component 2
 k-point     1 :       0.2300   -0.2300    0.2920
  band No.  band energies     occupation
    306       2.4343      1.00000
    307       2.4630      1.00000
    308       2.5044      1.00000
    309       2.5431      1.00000
    310       2.6701      1.00000
    311       2.7878      1.00000
    312       3.3182      0.00000
    313       5.6391      0.00000
    314       5.7163      0.00000
    315       5.7635      0.00000
    316       5.8709      0.00000
    317       5.9171      0.00000
```

This single point took 3 min of wall time on 16 CPU cores. Its potentials at the atoms were these, and are compared with those of the old charge's relaxed cell. Its atoms are O 1 to 56, Sr 57 to 61, Mo 62 to 75 and Sn 76 to 80.

```
       1 -74.5430       2 -74.5998       3 -74.5302       4 -74.7480       5 -74.3062
       6 -74.8403       7 -74.8249       8 -75.0182       9 -74.6302      10 -74.9462
      11 -74.9112      12 -74.8190      13 -74.3200      14 -74.7143      15 -74.4160
      16 -74.2884      17 -75.3150      18 -74.9102      19 -75.0015      20 -74.3632
      21 -74.6369      22 -74.0552      23 -75.0887      24 -74.7884      25 -74.8601
      26 -74.6570      27 -75.0922      28 -74.8310      29 -74.2276      30 -74.5827
      31 -74.4990      32 -74.8253      33 -74.3445      34 -74.5661      35 -74.9926
      36 -75.0077      37 -74.7350      38 -75.0490      39 -74.7572      40 -74.6337
      41 -74.4012      42 -74.8429      43 -74.7258      44 -74.3373      45 -75.1153
      46 -74.7849      47 -75.0819      48 -74.3485      49 -75.2765      50 -74.1678
      51 -74.4570      52 -74.0528      53 -75.0234      54 -74.7639      55 -74.5536
      56 -74.6361      57 -39.1689      58 -39.4701      59 -39.3032      60 -39.1758
      61 -39.4893      62 -75.9231      63 -75.8802      64 -75.5709      65 -75.3785
      66 -75.1978      67 -75.6176      68 -75.7842      69 -75.7118      70 -75.8085
      71 -75.8848      72 -75.4754      73 -75.5146      74 -75.6268      75 -75.4779
      76-109.0910      77-108.0197      78-107.9031      79-108.0128      80-107.9644
```

Here p = 0.000, and C = 0.106 V with a scatter of 0.059 V, so the correction is 0.000 − 0.4578 × (0.000)² + 0.4578 × (1.000)² − (1.000)(0.106) − (+1)(0.000) = +0.352 eV. Charge +1 then relaxes by (−1066.0411 + (0.352)) − (−1066.6532 + (0.173)) = 0.79 eV.

At charge 0, with the atoms of charge +1, VASP ended with these iterations and levels, in eV.

```
       N       E                     dE             d eps       ncg     rms          rms(c)
...
DAV:   3    -0.106193681054E+04    0.77097E-01   -0.10312E+00   824   0.235E+00    0.361E+00
DAV:   4    -0.106194843639E+04   -0.11626E-01   -0.18590E-01   920   0.108E+00    0.130E+00
DAV:   5    -0.106194466000E+04    0.37764E-02   -0.58454E-02   856   0.634E-01    0.389E-01
DAV:   6    -0.106194435765E+04    0.30234E-03   -0.14886E-02   944   0.295E-01    0.142E-01
DAV:   7    -0.106194430757E+04    0.50083E-04   -0.27020E-03   752   0.134E-01    0.930E-02
DAV:   8    -0.106194431849E+04   -0.10922E-04   -0.47671E-04   400   0.641E-02
   1 F= -.10619443E+04 E0= -.10619443E+04  d E =-.348376E-13

  free  energy   TOTEN  =     -1061.94431849 eV
  energy  without entropy=    -1061.94431849  energy(sigma->0) =    -1061.94431849

 k-point     1 :       0.2300   -0.2300    0.2920
  band No.  band energies     occupation
    307       2.5058      2.00000
    308       2.5444      2.00000
    309       2.5852      2.00000
    310       2.6169      2.00000
    311       2.7645      2.00000
    312       4.8006      2.00000
    313       5.6191      0.00000
    314       5.6758      0.00000
    315       5.6981      0.00000
    316       5.8183      0.00000
    317       5.9054      0.00000
    318       5.9653      0.00000
```

This single point took 1 min of wall time on 16 CPU cores. Its potentials at the atoms were these, and are compared with those of the old charge's relaxed cell. Its atoms are O 1 to 56, Sr 57 to 61, Mo 62 to 75 and Sn 76 to 80.

```
       1 -74.2524       2 -74.7602       3 -74.7803       4 -75.0311       5 -74.3431
       6 -74.2227       7 -74.7192       8 -74.9128       9 -74.4091      10 -75.1940
      11 -74.8181      12 -74.7203      13 -74.4015      14 -74.5442      15 -74.6382
      16 -74.2551      17 -75.1522      18 -75.0076      19 -75.2049      20 -74.3482
      21 -74.6167      22 -74.1839      23 -74.4204      24 -74.0606      25 -74.9846
      26 -74.9392      27 -74.1466      28 -74.6921      29 -74.5006      30 -74.7360
      31 -74.6474      32 -74.9591      33 -74.3366      34 -74.7168      35 -74.8988
      36 -75.0543      37 -74.6191      38 -75.1414      39 -74.9247      40 -74.8574
      41 -74.3825      42 -74.8075      43 -74.5424      44 -74.2648      45 -75.3200
      46 -75.0678      47 -75.1566      48 -74.4450      49 -74.7657      50 -74.1867
      51 -74.4285      52 -74.2750      53 -74.7679      54 -74.8911      55 -74.5821
      56 -74.5530      57 -39.1749      58 -39.6288      59 -39.5756      60 -39.4781
      61 -39.6561      62 -75.6946      63 -75.4332      64 -75.4338      65 -75.6600
      66 -75.3914      67 -75.7670      68 -75.5228      69 -75.8963      70 -75.9309
      71 -75.7052      72 -75.5856      73 -75.1166      74 -75.7570      75 -75.3819
      76-106.9947      77-108.1736      78-108.1022      79-108.0334      80-108.0035
```

Here p = −0.698, and C = −0.113 V with a scatter of 0.065 V, so the correction is 0.173 − 0.4578 × (0.302)² + 0.4578 × (−0.698)² − (−0.698)(−0.113) − (−1)(−0.035) = +0.241 eV. Charge 0 then relaxes by (−1061.9443 + (0.241)) − (−1062.6005 + (0.000)) = 0.90 eV.

The level is the difference of the two formation energies, 5.31 − (3.37) = 1.93 eV above the valence band. Between the two relaxed structures the atoms move by ΔQ = √(Σ m Δr²) = 3.37 amu^½ Å, and the furthest by 0.21 Å. Charge +1 is never the lowest, so it is metastable. ΔQ counts only the supercell's atoms, so the frequency takes the relaxation energies E′ before any correction, 0.612 eV at charge +1 and 0.656 eV at 0. Taking that one coordinate as harmonic, ħω = ħ√(2E′)/ΔQ is then 21.3 and 22.0 meV. The Huang–Rhys factors, the corrected energies over those, are 37.2 and 40.7. An emission band's width is √(8 ln 2) S_g ħω_g √(coth(ħω_e/2kT)/S_e), where g is the state that it ends in and e the one that it starts from.

| The carrier comes from or goes to the | Zero-phonon line (eV) | Absorption (eV) | Emission (eV) | Width at 300 K (eV) |
|---|---|---|---|---|
| conduction band | 3.85 − 1.93 = 1.92 | 1.92 + 0.79 = 2.71 ± 0.06 | 1.92 − 0.90 = 1.02 ± 0.09 | 0.55 |
| valence band | 1.93 | 1.93 + 0.90 = 2.83 ± 0.09 | 1.93 − 0.79 = 1.14 ± 0.06 | 0.46 |

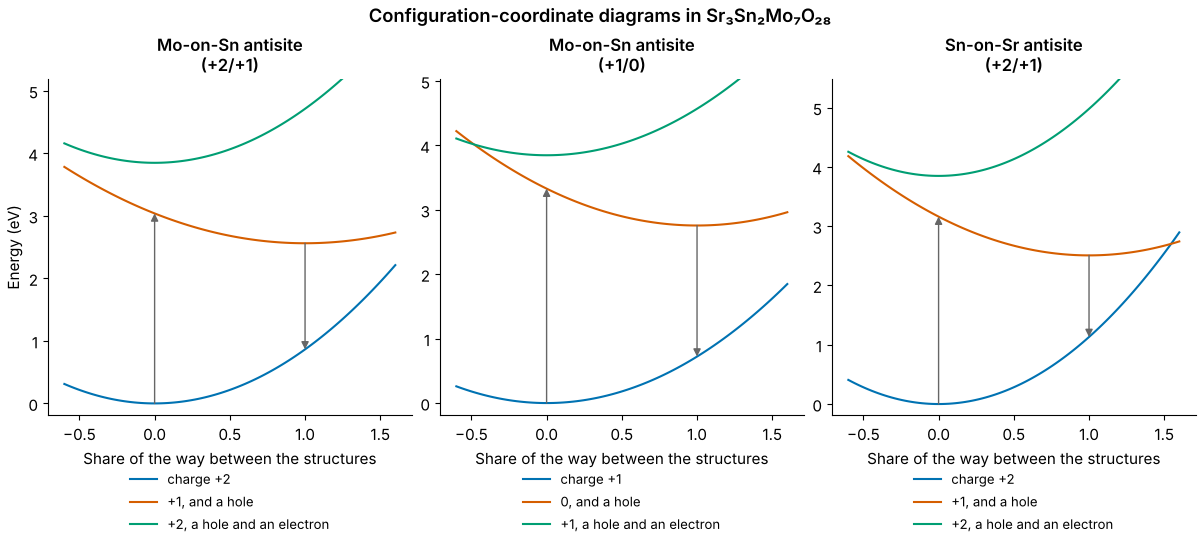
For three transitions that have a band shape, each charge state's energy along the straight line between the two relaxed structures, drawn as a parabola through its two calculated points. The arrow up is absorption of an electron from the valence band into the defect, and any arrow down is emission as a hole is caught. The green curve is the blue one raised by the gap.

## Limits

Only two points fix each parabola, so a large change of structure is described roughly. No transition's strength was calculated, nor the rate at which it would pass without light, so these are where bands would lie and not how bright they would be. An absorption above the gap would be hidden by the crystal's own. The error bars leave out the cell's size and the functional. The Sr vacancy (−1/−2) is left out, as the orbital that would be filled or emptied is centred far from the defect.
